# Molecular dynamics: survival, melting and thermal motion: SrSn3PbTe9, polymorph F1 (part 1 of 2)

The nominal charges in SrSn3PbTe9 are Sr +2, Sn +4, Pb +4 and Te -2.

Classical molecular dynamics in a learned interatomic potential, by velocity Verlet with stochastic rescaling of the velocities and of the cell, which sample the constant-temperature, constant-pressure ensemble. It asks whether the structure survives heat, where it melts, and how its atoms move. The nuclei are classical, which overstates the heat capacity and the expansion of light or stiffly bound atoms near room temperature, and understates their motion. The potential has no explicit electrons. The runs last tens of picoseconds in small boxes, so surviving them shows that nothing happens quickly, and says nothing of slow decomposition.

Polymorph F1 has several orderings. Only S7 was run, and it stands for orderings that have 100% of the weight at 300 K. No run is long enough for the orderings to come to equilibrium, so each keeps the one that it began with unless atoms are seen to move.

## The box

Relaxed again in the learned potential, the cell has 42 atoms, with a = 4.454, b = 13.441 and c = 22.735 Å, α = 78.7°, β = 89.4° and γ = 90.0°. Its volume is 31.778 Å³ per atom, 2.8% less than in r²SCAN+rVV10. This is the smallest cell with its shortest edges, and all directions below refer to it.

| Atom | Element | x | y | z |
| --- | --- | --- | --- | --- |
| 1 | Sr | 0.8402 | 0.7733 | 0.4534 |
| 2 | Sr | 0.8419 | 0.1034 | 0.4545 |
| 3 | Sr | 0.8547 | 0.4389 | 0.4571 |
| 4 | Sn | 0.7953 | 0.2396 | 0.0517 |
| 5 | Sn | 0.8254 | 0.9999 | 0.7643 |
| 6 | Sn | 0.2989 | 0.1204 | 0.9053 |
| 7 | Sn | 0.7977 | 0.5708 | 0.0509 |
| 8 | Sn | 0.3038 | 0.4516 | 0.9097 |
| 9 | Sn | 0.7955 | 0.9029 | 0.0502 |
| 10 | Sn | 0.8240 | 0.6703 | 0.7671 |
| 11 | Sn | 0.3034 | 0.7859 | 0.9091 |
| 12 | Sn | 0.2142 | 0.0252 | 0.1914 |
| 13 | Te | 0.3260 | 0.1650 | 0.7656 |
| 14 | Te | 0.7649 | 0.1938 | 0.1817 |
| 15 | Te | 0.3459 | 0.5944 | 0.4922 |
| 16 | Te | 0.8187 | 0.2899 | 0.9056 |
| 17 | Te | 0.8899 | 0.9791 | 0.3319 |
| 18 | Te | 0.3581 | 0.8810 | 0.6194 |
| 19 | Te | 0.3020 | 0.4074 | 0.0487 |
| 20 | Te | 0.7859 | 0.7177 | 0.6190 |
| 21 | Te | 0.3258 | 0.8150 | 0.3350 |
| 22 | Te | 0.3299 | 0.5099 | 0.7645 |
| 23 | Te | 0.7610 | 0.5287 | 0.1802 |
| 24 | Te | 0.3406 | 0.9257 | 0.4925 |
| 25 | Te | 0.8186 | 0.6238 | 0.9039 |
| 26 | Te | 0.8185 | 0.3131 | 0.3384 |
| 27 | Te | 0.2831 | 0.2175 | 0.6176 |
| 28 | Te | 0.3018 | 0.7399 | 0.0484 |
| 29 | Te | 0.8562 | 0.0534 | 0.6191 |
| 30 | Te | 0.3277 | 0.1409 | 0.3363 |
| 31 | Te | 0.3306 | 0.8373 | 0.7643 |
| 32 | Te | 0.7654 | 0.8645 | 0.1801 |
| 33 | Te | 0.3456 | 0.2584 | 0.4920 |
| 34 | Te | 0.8183 | 0.9578 | 0.9034 |
| 35 | Te | 0.8259 | 0.6423 | 0.3370 |
| 36 | Te | 0.3586 | 0.5546 | 0.6190 |
| 37 | Te | 0.2995 | 0.0730 | 0.0503 |
| 38 | Te | 0.8580 | 0.3820 | 0.6174 |
| 39 | Te | 0.3850 | 0.4779 | 0.3374 |
| 40 | Pb | 0.2044 | 0.3506 | 0.2126 |
| 41 | Pb | 0.8243 | 0.3374 | 0.7635 |
| 42 | Pb | 0.2051 | 0.6859 | 0.2105 |

It was repeated 3×2×1 times, which gives 252 atoms and a box 13.4 Å wide at its narrowest. The time step was 3 fs, set by the lightest atom.

## Heating until it flows

Three independent runs began at 100 K and were heated at 20 K/ps at zero pressure, with the cell free to change size and shape. The first run's table has every element. Each row is a mean over 2 ps. An element's order is the projection of its 20 strongest Bragg amplitudes on those of the crystal at rest, Re Σ F(hkl) F₀(hkl)* / Σ |F₀(hkl)|². Vibration lowers it gently, and melting takes it to 0. Its move is the mean squared shift, in Å², of its atoms' mean positions since two rows before. The order counts as lost from where its mean over the atoms stays under 0.25, which sliding layers or turning groups can bring about too. The box flows from where every element's move stays over 1.5 Å².

| T (K) | Enthalpy (meV/atom) | V (Å³/atom) | Sr order | Sn order | Te order | Pb order | Mean order | Sr move | Sn move | Te move | Pb move |
| --- | --- | --- | --- | --- | --- | --- | --- | --- | --- | --- | --- |
| 120 | 0.0 | 31.909 | 0.99 | 0.98 | 0.98 | 0.96 | 0.98 | 0.00 | 0.00 | 0.00 | 0.00 |
| 160 | 10.5 | 32.014 | 0.99 | 0.97 | 0.97 | 0.93 | 0.97 | 0.00 | 0.00 | 0.00 | 0.01 |
| 199 | 20.3 | 32.091 | 0.99 | 0.97 | 0.97 | 0.94 | 0.97 | 0.00 | 0.00 | 0.00 | 0.01 |
| 239 | 33.6 | 32.190 | 0.99 | 0.96 | 0.96 | 0.94 | 0.96 | 0.00 | 0.00 | 0.00 | 0.01 |
| 279 | 40.8 | 32.328 | 0.99 | 0.95 | 0.95 | 0.92 | 0.95 | 0.00 | 0.00 | 0.00 | 0.01 |
| 319 | 51.6 | 32.270 | 0.99 | 0.94 | 0.95 | 0.90 | 0.95 | 0.00 | 0.01 | 0.01 | 0.02 |
| 358 | 62.8 | 32.393 | 0.98 | 0.93 | 0.94 | 0.87 | 0.93 | 0.00 | 0.01 | 0.02 | 0.03 |
| 398 | 78.6 | 32.409 | 0.97 | 0.92 | 0.91 | 0.78 | 0.91 | 0.01 | 0.02 | 0.01 | 0.07 |
| 438 | 82.0 | 32.415 | 0.97 | 0.93 | 0.91 | 0.86 | 0.92 | 0.00 | 0.01 | 0.01 | 0.02 |
| 478 | 91.7 | 32.551 | 0.98 | 0.91 | 0.91 | 0.78 | 0.90 | 0.00 | 0.01 | 0.01 | 0.01 |
| 518 | 101.2 | 32.544 | 0.98 | 0.90 | 0.91 | 0.80 | 0.90 | 0.01 | 0.02 | 0.02 | 0.04 |
| 557 | 114.8 | 32.676 | 0.98 | 0.90 | 0.89 | 0.85 | 0.90 | 0.01 | 0.02 | 0.02 | 0.06 |
| 597 | 125.6 | 32.846 | 0.97 | 0.88 | 0.88 | 0.78 | 0.88 | 0.00 | 0.01 | 0.01 | 0.05 |
| 637 | 139.3 | 32.632 | 0.97 | 0.88 | 0.86 | 0.78 | 0.87 | 0.00 | 0.02 | 0.02 | 0.06 |
| 677 | 148.1 | 32.772 | 0.96 | 0.86 | 0.85 | 0.72 | 0.85 | 0.02 | 0.02 | 0.02 | 0.04 |
| 716 | 163.2 | 33.183 | 0.96 | 0.88 | 0.84 | 0.79 | 0.86 | 0.01 | 0.02 | 0.02 | 0.04 |
| 756 | 167.8 | 33.109 | 0.96 | 0.88 | 0.84 | 0.78 | 0.85 | 0.02 | 0.03 | 0.03 | 0.04 |
| 796 | 183.6 | 33.179 | 0.96 | 0.86 | 0.83 | 0.73 | 0.84 | 0.01 | 0.03 | 0.02 | 0.09 |
| 836 | 199.2 | 33.156 | 0.96 | 0.85 | 0.83 | 0.79 | 0.84 | 0.01 | 0.03 | 0.02 | 0.05 |
| 876 | 206.1 | 33.334 | 0.96 | 0.84 | 0.81 | 0.76 | 0.82 | 0.01 | 0.03 | 0.02 | 0.09 |
| 915 | 221.9 | 33.459 | 0.95 | 0.84 | 0.80 | 0.77 | 0.82 | 0.01 | 0.03 | 0.02 | 0.05 |
| 955 | 230.4 | 33.499 | 0.95 | 0.82 | 0.78 | 0.70 | 0.80 | 0.01 | 0.04 | 0.02 | 0.07 |
| 995 | 246.6 | 33.696 | 0.95 | 0.80 | 0.77 | 0.72 | 0.78 | 0.02 | 0.04 | 0.02 | 0.07 |
| 1035 | 263.0 | 34.094 | 0.94 | 0.80 | 0.74 | 0.69 | 0.76 | 0.02 | 0.04 | 0.02 | 0.07 |
| 1074 | 266.1 | 34.202 | 0.93 | 0.81 | 0.74 | 0.77 | 0.77 | 0.03 | 0.05 | 0.03 | 0.09 |
| 1114 | 286.0 | 34.645 | 0.91 | 0.77 | 0.69 | 0.67 | 0.72 | 0.03 | 0.05 | 0.05 | 0.08 |
| 1154 | 304.7 | 34.772 | 0.92 | 0.76 | 0.66 | 0.67 | 0.70 | 0.04 | 0.08 | 0.05 | 0.16 |
| 1194 | 314.8 | 34.313 | 0.91 | 0.77 | 0.66 | 0.70 | 0.71 | 0.05 | 0.07 | 0.06 | 0.10 |
| 1234 | 317.7 | 34.250 | 0.93 | 0.74 | 0.67 | 0.71 | 0.70 | 0.02 | 0.11 | 0.05 | 0.10 |
| 1273 | 333.4 | 34.326 | 0.92 | 0.74 | 0.66 | 0.73 | 0.70 | 0.06 | 0.09 | 0.06 | 0.10 |
| 1313 | 342.7 | 34.407 | 0.92 | 0.74 | 0.64 | 0.73 | 0.69 | 0.06 | 0.13 | 0.08 | 0.19 |
| 1353 | 388.9 | 35.798 | 0.82 | 0.69 | 0.51 | 0.55 | 0.57 | 0.16 | 0.14 | 0.17 | 0.41 |
| 1393 | 454.5 | 36.270 | 0.34 | 0.50 | 0.21 | 0.38 | 0.30 | 3.11 | 0.57 | 1.59 | 1.04 |
| 1433 | 526.7 | 37.756 | 0.15 | 0.20 | 0.05 | 0.23 | 0.10 | 6.00 | 2.78 | 5.93 | 4.68 |
| 1472 | 583.2 | 38.594 | 0.00 | 0.06 | 0.00 | 0.10 | 0.02 | 13.62 | 8.87 | 10.66 | 8.50 |
| 1512 | 581.5 | 38.864 | 0.04 | 0.04 | -0.01 | 0.01 | 0.01 | 16.72 | 19.61 | 16.76 | 15.04 |
| 1552 | 592.6 | 38.663 | 0.01 | 0.02 | -0.01 | 0.00 | 0.00 | 14.59 | 19.34 | 17.56 | 22.20 |
| 1592 | 598.7 | 38.635 | 0.01 | 0.00 | 0.00 | -0.02 | 0.00 | 9.01 | 16.72 | 17.72 | 18.81 |

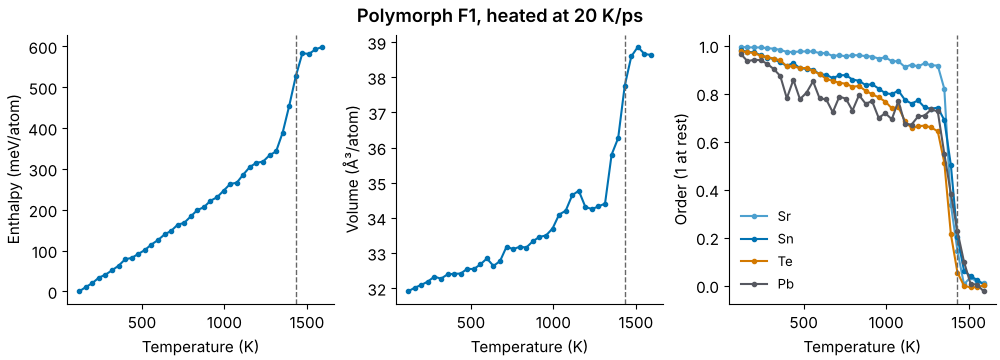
The enthalpy (from the first point), volume and each element's order as polymorph F1 is heated at 20 K/ps in the learned potential. The dashed line, at 1433 K, is where the order's mean over the atoms falls under 0.25 for good.

Heated at 20 K/ps, the crystal lost its order at about 1433 K and flowed from there. A perfect crystal with no surface superheats at this rate, so it would melt below where it flowed.

Another run, with the order's mean over the atoms, and the least move among the elements:

| T (K) | Enthalpy (meV/atom) | V (Å³/atom) | Mean order | Move |
| --- | --- | --- | --- | --- |
| 120 | 0.0 | 31.908 | 0.98 | 0.00 |
| 160 | 12.1 | 31.968 | 0.98 | 0.00 |
| 199 | 21.1 | 32.008 | 0.97 | 0.00 |
| 239 | 32.4 | 32.020 | 0.96 | 0.00 |
| 279 | 43.5 | 32.196 | 0.94 | 0.01 |
| 319 | 51.1 | 32.176 | 0.93 | 0.01 |
| 358 | 62.4 | 32.286 | 0.91 | 0.01 |
| 398 | 73.8 | 32.522 | 0.93 | 0.02 |
| 438 | 88.1 | 32.501 | 0.90 | 0.00 |
| 478 | 96.5 | 32.798 | 0.90 | 0.01 |
| 518 | 108.3 | 32.752 | 0.88 | 0.01 |
| 557 | 113.5 | 32.901 | 0.88 | 0.00 |
| 597 | 133.3 | 32.849 | 0.88 | 0.01 |
| 637 | 139.6 | 32.989 | 0.87 | 0.01 |
| 677 | 148.4 | 32.994 | 0.86 | 0.01 |
| 716 | 153.1 | 32.987 | 0.84 | 0.01 |
| 756 | 179.1 | 33.190 | 0.84 | 0.00 |
| 796 | 181.1 | 33.370 | 0.85 | 0.01 |
| 836 | 197.3 | 33.243 | 0.81 | 0.01 |
| 876 | 204.3 | 33.293 | 0.83 | 0.01 |
| 915 | 226.9 | 33.632 | 0.80 | 0.03 |
| 955 | 231.0 | 33.561 | 0.79 | 0.01 |
| 995 | 245.8 | 33.902 | 0.75 | 0.04 |
| 1035 | 255.9 | 33.643 | 0.75 | 0.03 |
| 1074 | 281.4 | 34.052 | 0.72 | 0.05 |
| 1114 | 301.6 | 34.520 | 0.72 | 0.05 |
| 1154 | 321.2 | 34.795 | 0.70 | 0.07 |
| 1194 | 326.5 | 34.611 | 0.71 | 0.04 |
| 1234 | 346.1 | 35.297 | 0.68 | 0.11 |
| 1273 | 352.6 | 35.076 | 0.66 | 0.12 |
| 1313 | 367.4 | 35.019 | 0.61 | 0.16 |
| 1353 | 446.3 | 35.915 | 0.35 | 0.83 |
| 1393 | 509.1 | 36.890 | 0.09 | 4.22 |
| 1433 | 528.0 | 37.222 | 0.03 | 6.70 |
| 1472 | 572.5 | 39.060 | 0.01 | 7.17 |
| 1512 | 574.5 | 37.759 | 0.00 | 11.59 |
| 1552 | 572.7 | 38.281 | 0.01 | 8.72 |

Another run, with the order's mean over the atoms, and the least move among the elements:

| T (K) | Enthalpy (meV/atom) | V (Å³/atom) | Mean order | Move |
| --- | --- | --- | --- | --- |
| 120 | 0.0 | 31.905 | 0.98 | 0.00 |
| 160 | 9.9 | 31.945 | 0.98 | 0.00 |
| 199 | 20.6 | 32.037 | 0.97 | 0.00 |
| 239 | 33.6 | 32.194 | 0.95 | 0.01 |
| 279 | 42.9 | 32.216 | 0.94 | 0.01 |
| 319 | 54.3 | 32.306 | 0.91 | 0.01 |
| 358 | 62.4 | 32.311 | 0.93 | 0.01 |
| 398 | 76.9 | 32.317 | 0.91 | 0.00 |
| 438 | 84.5 | 32.567 | 0.92 | 0.00 |
| 478 | 95.4 | 32.418 | 0.87 | 0.01 |
| 518 | 109.2 | 32.707 | 0.90 | 0.00 |
| 557 | 114.0 | 32.868 | 0.88 | 0.01 |
| 597 | 128.2 | 32.694 | 0.89 | 0.01 |
| 637 | 144.4 | 32.913 | 0.87 | 0.00 |
| 677 | 155.1 | 32.926 | 0.87 | 0.01 |
| 716 | 157.4 | 32.910 | 0.87 | 0.01 |
| 756 | 179.9 | 33.064 | 0.84 | 0.01 |
| 796 | 182.9 | 33.154 | 0.83 | 0.00 |
| 836 | 200.3 | 33.333 | 0.82 | 0.01 |
| 876 | 211.8 | 33.432 | 0.82 | 0.01 |
| 915 | 220.1 | 33.635 | 0.81 | 0.02 |
| 955 | 220.3 | 33.580 | 0.82 | 0.01 |
| 995 | 234.1 | 33.755 | 0.80 | 0.01 |
| 1035 | 256.7 | 33.831 | 0.78 | 0.02 |
| 1074 | 274.4 | 34.454 | 0.76 | 0.02 |
| 1114 | 281.3 | 34.235 | 0.73 | 0.02 |
| 1154 | 288.1 | 34.637 | 0.72 | 0.02 |
| 1194 | 311.3 | 34.618 | 0.74 | 0.04 |
| 1234 | 326.1 | 34.849 | 0.72 | 0.04 |
| 1273 | 340.0 | 34.977 | 0.68 | 0.04 |
| 1313 | 351.2 | 35.084 | 0.63 | 0.08 |
| 1353 | 405.8 | 35.587 | 0.51 | 0.14 |
| 1393 | 469.4 | 36.659 | 0.27 | 1.69 |
| 1433 | 516.2 | 37.761 | 0.12 | 4.96 |
| 1472 | 552.5 | 38.560 | 0.02 | 7.48 |
| 1512 | 567.0 | 38.331 | 0.01 | 11.40 |
| 1552 | 580.0 | 38.354 | 0.01 | 11.39 |
| 1592 | 606.1 | 38.555 | 0.00 | 12.06 |
| 1631 | 605.4 | 38.729 | 0.00 | 18.68 |
| 1671 | 633.1 | 39.334 | 0.00 | 21.38 |

Read in the same way, the runs give:

| Run | Order lost (K) | Flows (K) |
| --- | --- | --- |
| 1 | 1433 | 1433 |
| 2 | 1393 | 1393 |
| 3 | 1433 | 1393 |

Over 3 independent heating runs the order was lost at 1419 ± 20 K. That error is the runs' scatter, and leaves out the potential's own. It is the standard error of the mean, or half the step between rows if that is larger.

## The crystal beside its own melt

A second copy of the box was melted, and cooled to 990 K. That melt and the crystal were each followed there for 8 ps at zero pressure. The enthalpy is from the crystal at rest. Errors are from five blocks, and are doubled, since blocks so short are correlated.

|  | Enthalpy (meV/atom) | V (Å³/atom) |
| --- | --- | --- |
| Crystal | 278.7 ± 8.1 | 33.910 ± 0.250 |
| Melt | 432.4 ± 5.5 | 36.554 ± 0.186 |

So the heat of melting at that temperature is 432.4 − 278.7 = 154 ± 10 meV per atom, and the volume changes by 36.554/33.910 − 1 = 8%. A melt that is thick at that temperature may not have had time to settle, which those errors leave out.

A surface takes away the barrier to melting, so such a melt was stacked on a slab of the crystal 27.4 Å thick, cut across the a axis where that leaves the least dipole. That gave 756 atoms, 43.6 Å long, with two interfaces of 620 Å². Copies settled for 4 ps at each temperature and then ran for 40 ps at zero pressure. Melting takes up heat and freezing gives it out, so the enthalpy shows which side grows. The table has it in meV per atom, from the mean of each run's first three values.

| Time (ps) | 800 K | 900 K | 1000 K | 1100 K | 1200 K | 1300 K |
| --- | --- | --- | --- | --- | --- | --- |
| 1 | -4.0 | -0.5 | 1.8 | -9.7 | -15.9 | -16.7 |
| 3 | 2.1 | -3.3 | -2.8 | 0.3 | 3.2 | 6.5 |
| 5 | 1.9 | 3.8 | 1.1 | 9.3 | 12.7 | 10.2 |
| 7 | 8.0 | 11.3 | 8.8 | 17.2 | 10.3 | 15.3 |
| 9 | 0.2 | 5.9 | 19.8 | 18.5 | 18.0 | 22.0 |
| 11 | -5.0 | 1.8 | 15.9 | 22.3 | 27.9 | 19.7 |
| 13 | 0.5 | -10.7 | 23.0 | 26.0 | 25.5 | 22.9 |
| 15 | -0.1 | -4.7 | 23.6 | 35.6 | 24.9 | 23.8 |
| 17 | -6.5 | 3.7 | 16.6 | 44.4 | 25.9 | 19.4 |
| 19 | -5.8 | 4.9 | 24.8 | 52.8 | 28.1 | 21.7 |
| 21 | -6.5 | 8.9 | 23.6 | 54.6 | 16.9 | 18.2 |
| 23 | -4.6 | 1.0 | 31.1 | 57.1 | 23.3 | 13.4 |
| 25 | 0.4 | 3.1 | 42.9 | 57.4 | 19.9 | 18.0 |
| 27 | -1.2 | 6.4 | 38.7 | 47.0 | 22.7 | 30.6 |
| 29 | -2.7 | 8.1 | 53.8 | 52.7 | 26.5 | 27.0 |
| 31 | -0.3 | 6.2 | 53.1 | 53.7 | 20.3 | 16.6 |
| 33 | 2.3 | 8.2 | 66.8 | 60.5 | 24.3 | 23.3 |
| 35 | 1.5 | 1.9 | 65.5 | 52.3 | 19.8 | 18.7 |
| 37 | -7.2 | 6.0 | 66.4 | 50.7 | 16.8 | 29.1 |
| 39 | -5.9 | 5.2 | 67.8 | 47.4 | 16.5 | 16.4 |

The mean of the last three values, over the heat of melting of 154 meV per atom, is the run's rise, which is about the share of the box that melted between those times. It misses what melted sooner, so it can be small in a hot run whose slab has gone. Its error is from the scatter between successive values, taken 1.6 times since they are correlated. The table also gives the share of each element's atoms in the slab that ended within 1.5 Å of where they began, and the share of the melt's atoms within 0.7 Å of the crystal's lattice, carried on beyond its faces, at the start and at the end. A run melts if its rise is over 6% and over twice its error. If instead no element kept 30% of its places, its slab counts as gone, by melting while it settled, provided that a colder run melted. Otherwise it has only left its places, as sliding would do too. It grows if half the melt ends on the lattice, or if the enthalpy fell by 6% and the share on the lattice rose by 10 points, since a cold melt also gives out heat by relaxing.

| T (K) | Rise (%) | Sr kept (%) | Sn kept (%) | Te kept (%) | Pb kept (%) | Melt on the lattice (%) | Verdict |
| --- | --- | --- | --- | --- | --- | --- | --- |
| 800 | -3 ± 3 | 97 | 96 | 89 | 100 | 5 to 15 | steady |
| 900 | 3 ± 3 | 69 | 86 | 75 | 81 | 10 to 9 | steady |
| 1000 | 43 ± 4 | 14 | 22 | 16 | 17 | 2 to 3 | melts |
| 1100 | 33 ± 3 | 0 | 1 | 2 | 0 | 4 to 0 | melts |
| 1200 | 12 ± 4 | 0 | 2 | 0 | 0 | 3 to 2 | melts |
| 1300 | 14 ± 5 | 0 | 0 | 0 | 0 | 4 to 1 | melts |

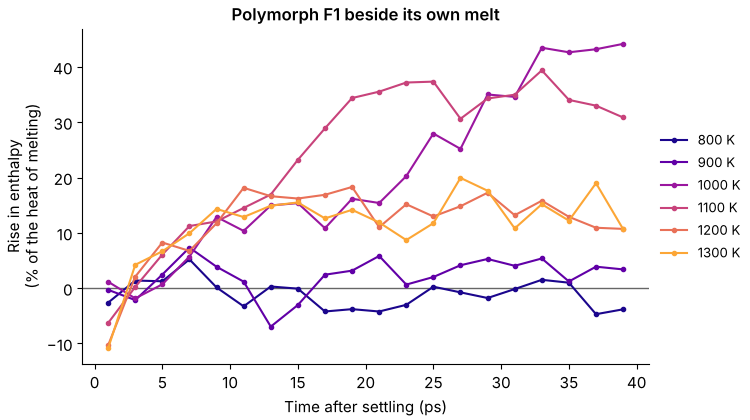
The enthalpy of a box of polymorph F1 and its melt against time, at 6 temperatures, from each run's start and as a share of the heat of melting. A rising line is melting, and a falling one is growth or a relaxing melt. A level line is a slab that neither melts nor grows, or one that has already gone.

Beside its own melt it melted from 1000 K, and at 900 K did not clearly melt in 40 ps. It was never seen to grow, so the melting point may be well below 1000 K, and below runs in which the slab stood. A complex crystal grows far more slowly than it melts, and a slab this thin can melt a little below the bulk. This is melting to a liquid of the same composition, and a real sample may first split into other compounds, which takes longer than any of these runs.

## Runs at fixed temperatures

Independent runs began from the crystal at rest. Each settled for 10 ps and was measured for 20 ps at zero pressure, and then ran for 20 ps in its mean cell with a weak thermostat, so that the vibrations are undisturbed. The temperatures were chosen from the runs above. The enthalpy is measured from the crystal at rest, and errors are from five blocks.

| T set (K) | T found (K) | Enthalpy (meV/atom) | V (Å³/atom) | a (Å) | b (Å) | c (Å) | α (°) | β (°) | γ (°) |
| --- | --- | --- | --- | --- | --- | --- | --- | --- | --- |
| 300 | 302 | 80.0 ± 1.2 | 32.265 ± 0.013 | 4.477 ± 0.003 | 13.523 ± 0.012 | 22.815 ± 0.016 | 78.82 ± 0.07 | 90.28 ± 0.08 | 90.00 ± 0.06 |
| 450 | 446 | 119.4 ± 1.2 | 32.579 ± 0.033 | 4.480 ± 0.007 | 13.615 ± 0.018 | 22.866 ± 0.030 | 78.88 ± 0.13 | 89.22 ± 0.13 | 90.04 ± 0.04 |
| 600 | 608 | 163.5 ± 1.1 | 32.870 ± 0.043 | 4.510 ± 0.013 | 13.588 ± 0.035 | 22.987 ± 0.016 | 78.58 ± 0.15 | 90.34 ± 0.06 | 90.17 ± 0.08 |
| 775 | 785 | 214.9 ± 1.7 | 33.293 ± 0.052 | 4.554 ± 0.008 | 13.601 ± 0.023 | 23.046 ± 0.027 | 78.50 ± 0.25 | 89.30 ± 0.33 | 89.89 ± 0.10 |
| 925 | 918 | 253.8 ± 2.8 | 33.590 ± 0.025 | 4.579 ± 0.011 | 13.608 ± 0.024 | 23.132 ± 0.022 | 78.22 ± 0.20 | 90.49 ± 0.24 | 89.91 ± 0.09 |

A run that is still changing shows a drift. These are successive tenths of each measured stretch, as the enthalpy in meV per atom and V in Å³ per atom.

| Tenth | 300 K | 450 K | 600 K | 775 K | 925 K |
| --- | --- | --- | --- | --- | --- |
| 1 | 79.8, 32.252 | 123.9, 32.516 | 158.7, 32.847 | 212.2, 33.211 | 253.7, 33.649 |
| 2 | 79.7, 32.306 | 124.4, 32.574 | 159.9, 32.758 | 214.8, 33.264 | 258.1, 33.481 |
| 3 | 84.4, 32.142 | 117.0, 32.555 | 160.1, 32.848 | 220.4, 33.565 | 251.7, 33.516 |
| 4 | 81.9, 32.329 | 120.2, 32.582 | 171.2, 32.888 | 219.7, 33.382 | 237.0, 33.511 |
| 5 | 78.7, 32.234 | 117.9, 32.488 | 164.5, 33.032 | 219.8, 33.515 | 242.2, 33.462 |
| 6 | 75.5, 32.276 | 119.1, 32.536 | 164.7, 32.847 | 212.6, 33.174 | 259.5, 33.849 |
| 7 | 77.1, 32.297 | 116.2, 32.661 | 165.2, 32.984 | 212.4, 33.077 | 265.0, 33.691 |
| 8 | 78.3, 32.195 | 119.9, 32.746 | 164.2, 32.993 | 207.2, 33.333 | 251.1, 33.572 |
| 9 | 82.0, 32.296 | 117.4, 32.610 | 163.4, 32.816 | 217.1, 33.189 | 261.9, 33.614 |
| 10 | 82.9, 32.324 | 118.0, 32.517 | 163.5, 32.686 | 212.5, 33.223 | 257.5, 33.553 |

Straight lines were put through the runs at 300, 450, 600, 775 and 925 K. They take the two coldest runs, and further ones for as long as the framework stands, no element diffuses and the relaxed frame stays within 3 meV per atom of the coldest's (below). A line's slope is Σ (T − T̄) y / Σ (T − T̄)², where T is the temperature found and Σ (T − T̄)² = 247237 K². With y = ln V, the volume's expansion is 16.078/247237 = 65 ± 2 × 10⁻⁶/K. The same for a, b and c gives 39 ± 5, 7 ± 5 and 23 ± 2 × 10⁻⁶/K. With y the enthalpy in meV, the heat capacity is 69707/247237 = 0.2819 meV/K per atom, or 3.27 ± 0.05 k. The errors are from the blocks' errors, or from the points' scatter about the line where that is larger. These are means over that range with classical nuclei, and a classical harmonic crystal has exactly 3 k.

## Whether it survives

The last frame of each run was relaxed at 0 K, cell and all. A crystal that only vibrated returns to its starting energy, one that gathered defects ends above it, and an end below it is a lower structure or distortion that this box can hold. The framework counts as standing if the order's mean over the atoms is over 0.2 and some element's is over 0.3.

| T (K) | Sr order | Sn order | Te order | Pb order | Mean order | Relaxed energy (meV/atom) | Relaxed V (Å³/atom) | Atoms off their sites |
| --- | --- | --- | --- | --- | --- | --- | --- | --- |
| 300 | 0.98 | 0.93 | 0.95 | 0.78 | 0.93 | 0.7 | 31.709 | 12 Pb |
| 450 | 0.97 | 0.91 | 0.91 | 0.81 | 0.91 | 0.2 | 31.766 | 6 Sn, 12 Pb |
| 600 | 0.96 | 0.89 | 0.88 | 0.79 | 0.88 | 0.1 | 31.766 | 6 Sn, 12 Pb |
| 775 | 0.96 | 0.85 | 0.83 | 0.77 | 0.84 | 0.1 | 31.772 | 0 |
| 925 | 0.94 | 0.83 | 0.77 | 0.73 | 0.79 | 0.2 | 31.770 | 6 Sn, 12 Pb |

The framework stood for 50 ps at 300, 450, 600, 775 and 925 K. Relaxed at 0 K, the last frame from 775 K returned to the starting structure. That from 300 K ended 0.7 meV per atom above the starting structure, with 12 atoms more than 0.7 Å from any starting site of their element. That from 925 K ended level with the starting structure, with 18 atoms more than 0.7 Å from any starting site of their element, and 450 and 600 K gave such a state too. No element's own diffusion was resolved while the framework stood.

## Thermal motion

The atoms' paths were followed over the last 40 ps of each run.

The mean squared displacement of Sr, in Å²:

| Time (ps) | 300 K | 450 K | 600 K | 775 K | 925 K |
| --- | --- | --- | --- | --- | --- |
| 0.05 | 0.022 | 0.030 | 0.039 | 0.050 | 0.061 |
| 0.10 | 0.063 | 0.088 | 0.116 | 0.152 | 0.187 |
| 0.15 | 0.090 | 0.126 | 0.171 | 0.227 | 0.284 |
| 0.26 | 0.096 | 0.137 | 0.193 | 0.258 | 0.341 |
| 0.46 | 0.094 | 0.139 | 0.200 | 0.266 | 0.372 |
| 0.77 | 0.100 | 0.137 | 0.183 | 0.231 | 0.317 |
| 1.33 | 0.107 | 0.156 | 0.204 | 0.258 | 0.355 |
| 2.29 | 0.089 | 0.129 | 0.179 | 0.235 | 0.310 |
| 3.98 | 0.089 | 0.131 | 0.187 | 0.250 | 0.339 |
| 6.02 | 0.089 | 0.138 | 0.191 | 0.241 | 0.336 |
| 8.01 | 0.095 | 0.139 | 0.196 | 0.248 | 0.335 |
| 10.00 | 0.096 | 0.151 | 0.190 | 0.242 | 0.326 |
| 11.98 | 0.100 | 0.169 | 0.190 | 0.239 | 0.351 |
| 13.97 | 0.103 | 0.153 | 0.185 | 0.231 | 0.326 |
| 16.01 | 0.106 | 0.153 | 0.188 | 0.237 | 0.334 |

The mean squared displacement of Sn, in Å²:

| Time (ps) | 300 K | 450 K | 600 K | 775 K | 925 K |
| --- | --- | --- | --- | --- | --- |
| 0.05 | 0.016 | 0.024 | 0.031 | 0.042 | 0.048 |
| 0.10 | 0.054 | 0.082 | 0.108 | 0.144 | 0.166 |
| 0.15 | 0.098 | 0.148 | 0.195 | 0.261 | 0.302 |
| 0.26 | 0.155 | 0.239 | 0.316 | 0.432 | 0.503 |
| 0.46 | 0.165 | 0.261 | 0.351 | 0.497 | 0.603 |
| 0.77 | 0.146 | 0.225 | 0.279 | 0.402 | 0.490 |
| 1.33 | 0.157 | 0.248 | 0.312 | 0.440 | 0.520 |
| 2.29 | 0.146 | 0.229 | 0.283 | 0.401 | 0.474 |
| 3.98 | 0.140 | 0.224 | 0.301 | 0.428 | 0.517 |
| 6.02 | 0.141 | 0.240 | 0.288 | 0.427 | 0.517 |
| 8.01 | 0.151 | 0.233 | 0.315 | 0.445 | 0.518 |
| 10.00 | 0.148 | 0.240 | 0.300 | 0.440 | 0.535 |
| 11.98 | 0.146 | 0.246 | 0.291 | 0.424 | 0.511 |
| 13.97 | 0.158 | 0.261 | 0.309 | 0.432 | 0.509 |
| 16.01 | 0.160 | 0.227 | 0.301 | 0.409 | 0.470 |

The mean squared displacement of Te, in Å²:

| Time (ps) | 300 K | 450 K | 600 K | 775 K | 925 K |
| --- | --- | --- | --- | --- | --- |
| 0.05 | 0.015 | 0.021 | 0.029 | 0.038 | 0.045 |
| 0.10 | 0.049 | 0.072 | 0.098 | 0.127 | 0.153 |
| 0.15 | 0.083 | 0.123 | 0.170 | 0.222 | 0.270 |
| 0.26 | 0.113 | 0.170 | 0.242 | 0.326 | 0.409 |
| 0.46 | 0.109 | 0.165 | 0.239 | 0.330 | 0.433 |
| 0.77 | 0.096 | 0.146 | 0.198 | 0.281 | 0.376 |
| 1.33 | 0.114 | 0.176 | 0.235 | 0.320 | 0.405 |
| 2.29 | 0.099 | 0.150 | 0.204 | 0.284 | 0.357 |
| 3.98 | 0.102 | 0.154 | 0.218 | 0.305 | 0.394 |
| 6.02 | 0.099 | 0.166 | 0.224 | 0.298 | 0.389 |
| 8.01 | 0.107 | 0.162 | 0.226 | 0.304 | 0.380 |
| 10.00 | 0.104 | 0.175 | 0.221 | 0.296 | 0.387 |
| 11.98 | 0.107 | 0.183 | 0.219 | 0.287 | 0.387 |
| 13.97 | 0.111 | 0.187 | 0.217 | 0.307 | 0.380 |
| 16.01 | 0.116 | 0.170 | 0.219 | 0.297 | 0.383 |

The mean squared displacement of Pb, in Å²:

| Time (ps) | 300 K | 450 K | 600 K | 775 K | 925 K |
| --- | --- | --- | --- | --- | --- |
| 0.05 | 0.009 | 0.014 | 0.020 | 0.026 | 0.029 |
| 0.10 | 0.035 | 0.052 | 0.072 | 0.096 | 0.108 |
| 0.15 | 0.070 | 0.105 | 0.147 | 0.194 | 0.219 |
| 0.26 | 0.148 | 0.223 | 0.317 | 0.417 | 0.467 |
| 0.46 | 0.260 | 0.394 | 0.566 | 0.736 | 0.829 |
| 0.77 | 0.274 | 0.409 | 0.569 | 0.719 | 0.833 |
| 1.33 | 0.244 | 0.374 | 0.456 | 0.600 | 0.641 |
| 2.29 | 0.299 | 0.418 | 0.513 | 0.610 | 0.662 |
| 3.98 | 0.276 | 0.350 | 0.491 | 0.637 | 0.706 |
| 6.02 | 0.240 | 0.422 | 0.474 | 0.635 | 0.700 |
| 8.01 | 0.278 | 0.364 | 0.508 | 0.650 | 0.671 |
| 10.00 | 0.276 | 0.381 | 0.465 | 0.600 | 0.692 |
| 11.98 | 0.264 | 0.398 | 0.475 | 0.600 | 0.708 |
| 13.97 | 0.272 | 0.373 | 0.435 | 0.644 | 0.676 |
| 16.01 | 0.291 | 0.372 | 0.494 | 0.671 | 0.667 |

U is the variance of an atom's position along one direction, for the atoms that kept to one site, with their mean position over each picosecond within 1 Å of it, and B = 8π²U is the thermal factor that diffraction would measure. Their errors are from the scatter among copies of one site, and from how far the run was off its temperature, and are doubled, since the copies don't move independently. The counts and the furthest move compare an atom's mean position in the last picosecond with that in the first, so they leave out vibration and fast turning. D is a sixth of the slope of the mean squared displacement, between a tenth and four tenths of the run. It is resolved if it's over three times its error, from resampling the atoms, and ten atoms went beyond 2 Å, or if it's over twice its error and five went beyond 6 Å. The element then diffuses if two went beyond 6 Å, and otherwise D is an upper limit. Short of that, it changes place if any atom went beyond 2 Å, and strays if over a quarter of its atoms didn't keep to one site. Otherwise it vibrates, off its site if half its atoms ended over 0.5 Å from any.

| T (K) | Element | Atoms | Kept one site | Median from a site (Å) | U (Å²) | B (Å²) | Over 2 Å | Over 6 Å | Furthest (Å) | D (cm²/s) | Verdict |
| --- | --- | --- | --- | --- | --- | --- | --- | --- | --- | --- | --- |
| 300 | Sr | 18 | 18 | 0.16 | 0.0163 ± 0.0004 | 1.29 ± 0.03 | 0 | 0 | 0.2 | not resolved | vibrates |
| 300 | Sn | 54 | 49 | 0.14 | 0.0213 ± 0.0005 | 1.68 ± 0.04 | 0 | 0 | 0.3 | not resolved | vibrates |
| 300 | Te | 162 | 162 | 0.15 | 0.0183 ± 0.0003 | 1.44 ± 0.03 | 0 | 0 | 0.4 | not resolved | vibrates |
| 300 | Pb | 18 | 17 | 0.64 | 0.0435 ± 0.0014 | 3.43 ± 0.11 | 0 | 0 | 0.5 | not resolved | vibrates off its site |
| 450 | Sr | 18 | 18 | 0.19 | 0.0235 ± 0.0005 | 1.85 ± 0.04 | 0 | 0 | 0.2 | not resolved | vibrates |
| 450 | Sn | 54 | 52 | 0.15 | 0.0370 ± 0.0008 | 2.92 ± 0.06 | 0 | 0 | 0.7 | not resolved | vibrates |
| 450 | Te | 162 | 162 | 0.17 | 0.0274 ± 0.0005 | 2.16 ± 0.04 | 0 | 0 | 0.3 | not resolved | vibrates |
| 450 | Pb | 18 | 18 | 0.81 | 0.0628 ± 0.0020 | 4.96 ± 0.16 | 0 | 0 | 0.6 | not resolved | vibrates off its site |
| 600 | Sr | 18 | 18 | 0.19 | 0.0312 ± 0.0011 | 2.46 ± 0.09 | 0 | 0 | 0.2 | not resolved | vibrates |
| 600 | Sn | 54 | 51 | 0.19 | 0.0460 ± 0.0016 | 3.63 ± 0.12 | 0 | 0 | 0.6 | not resolved | vibrates |
| 600 | Te | 162 | 162 | 0.17 | 0.0362 ± 0.0010 | 2.86 ± 0.08 | 0 | 0 | 0.4 | not resolved | vibrates |
| 600 | Pb | 18 | 17 | 0.69 | 0.0770 ± 0.0043 | 6.08 ± 0.34 | 0 | 0 | 0.7 | not resolved | vibrates off its site |
| 775 | Sr | 18 | 18 | 0.15 | 0.0404 ± 0.0016 | 3.19 ± 0.13 | 0 | 0 | 0.3 | not resolved | vibrates |
| 775 | Sn | 54 | 48 | 0.15 | 0.0621 ± 0.0021 | 4.91 ± 0.16 | 0 | 0 | 0.8 | not resolved | vibrates |
| 775 | Te | 162 | 162 | 0.14 | 0.0493 ± 0.0014 | 3.89 ± 0.11 | 0 | 0 | 0.5 | not resolved | vibrates |
| 775 | Pb | 18 | 12 | 0.42 | 0.0942 ± 0.0051 | 7.44 ± 0.40 | 0 | 0 | 0.8 | not resolved | strays |
| 925 | Sr | 18 | 18 | 0.17 | 0.0550 ± 0.0021 | 4.35 ± 0.17 | 0 | 0 | 0.2 | not resolved | vibrates |
| 925 | Sn | 54 | 49 | 0.17 | 0.0763 ± 0.0017 | 6.02 ± 0.13 | 0 | 0 | 0.8 | not resolved | vibrates |
| 925 | Te | 162 | 161 | 0.19 | 0.0629 ± 0.0012 | 4.97 ± 0.10 | 0 | 0 | 0.6 | not resolved | vibrates |
| 925 | Pb | 18 | 18 | 0.57 | 0.1120 ± 0.0052 | 8.84 ± 0.41 | 0 | 0 | 0.7 | not resolved | vibrates off its site |
